# The vibrations of Rb3Cu2SeBr3

The nominal charges in Rb3Cu2SeBr3 are Rb +1, Cu +1, Se -2 and Br -1. These are the harmonic vibrations of its low states, in a learned interatomic potential.

## S1, at 0.0 meV/atom

Harmonic phonons, in a supercell of 144 atoms: the mean frequency is 2.92 THz and the highest 9.23 THz.
This small supercell only interpolates most wave vectors, so imaginary modes in it are weak evidence of instability. They came out at q = (0, 0.5, 0.5), 0.47i THz (its cell is too large to follow); q = (0, 0.5, 0), 0.45i THz (its cell is too large to follow).
On the mesh, 0.1% of the modes came out below 0.3i THz. Imaginary modes count as real in what follows.
The zero-point energy is 18.1 meV/atom. The vibrational free energy is -71.2 meV/atom at 300 K and -471.8 at 900 K, with entropies of 5.83 and 9.09 k per atom.

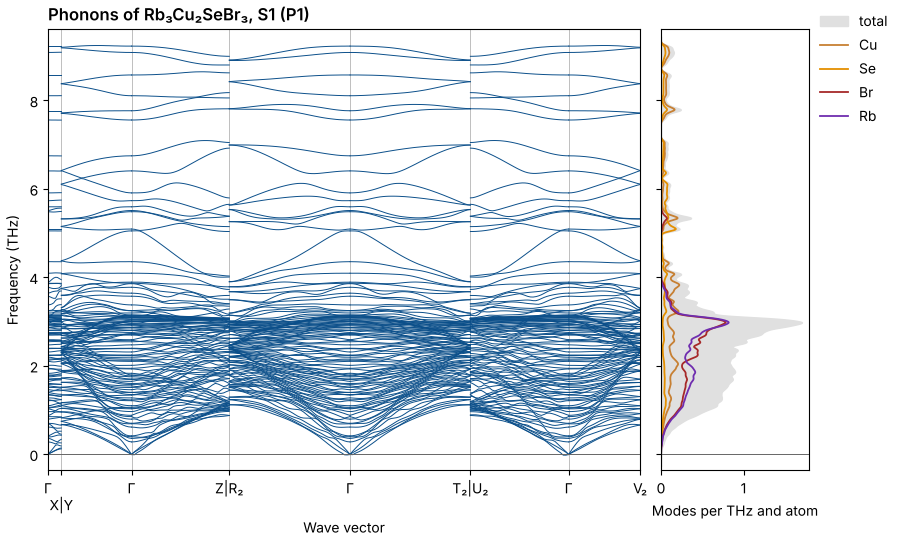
The phonon dispersion of S1, the lowest state, and its density of states by element, from finite displacements in a supercell of 1152 atoms in the learned potential, with no splitting of longitudinal and transverse optical modes at Γ. No branch is imaginary by more than 0.1i THz. The search's smaller supercell had given 0.47i THz at q = (0, 0.5, 0.5), which this one doesn't bear out. The top tenth of the frequency range, which ends near 9.2 THz, is 65% Cu and 35% Se by kinetic energy, and the lowest 15% of the modes are 41% Rb, 37% Br and 15% Cu.

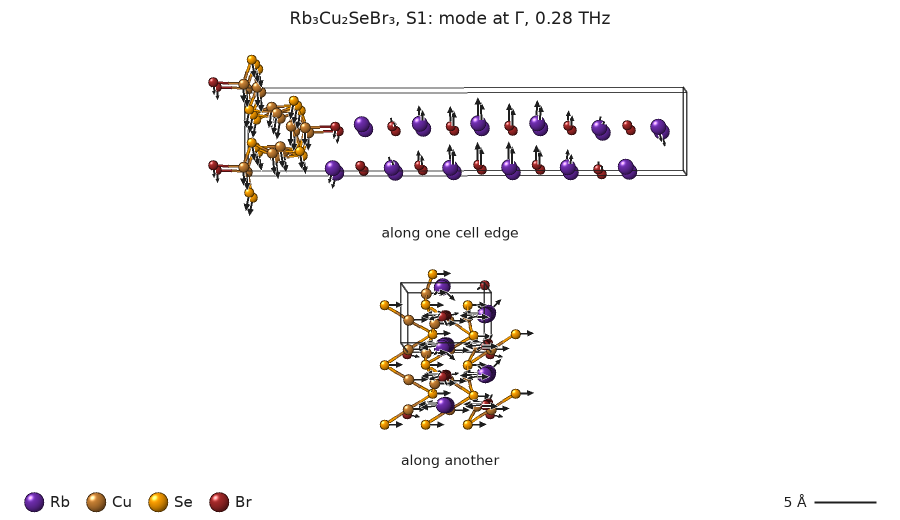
The lowest optical mode at Γ, in S1: 0.28 THz (9 cm⁻¹). By kinetic energy it is 32% Rb, 28% Br, 26% Cu and 14% Se. The arrows give the atoms' displacements, much enlarged and seen along two edges of the cell. Those under 15% of the largest are left out.

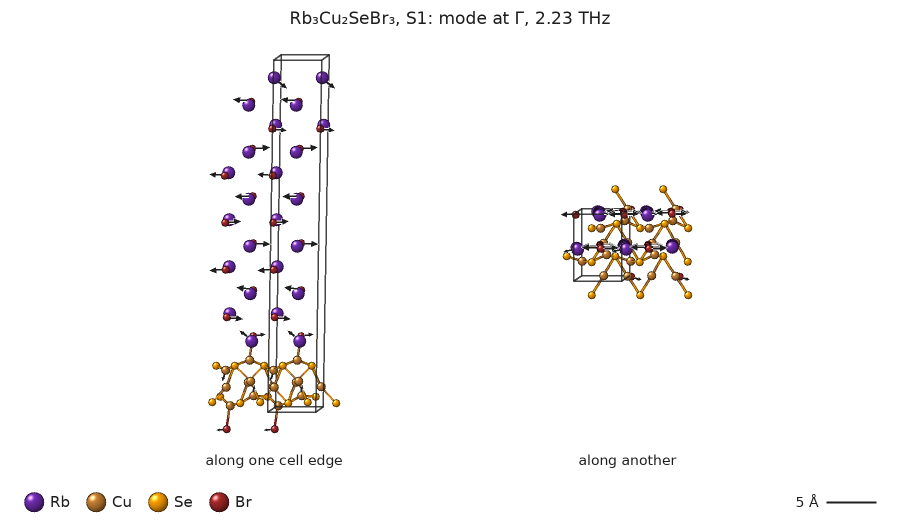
The mode at Γ in which Br carries most of the motion, in S1: 2.23 THz (74 cm⁻¹). By kinetic energy it is 83% Br and 13% Rb. The arrows give the atoms' displacements, much enlarged and seen along two edges of the cell. Those under 15% of the largest are left out.

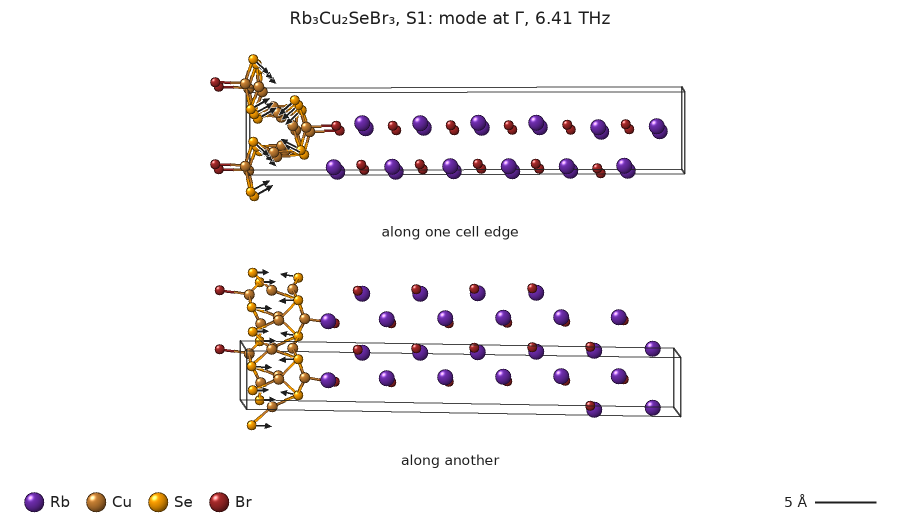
The mode at Γ in which Se carries most of the motion, in S1: 6.41 THz (214 cm⁻¹). By kinetic energy it is 94% Se. The arrows give the atoms' displacements, much enlarged and seen along two edges of the cell. Those under 15% of the largest are left out.

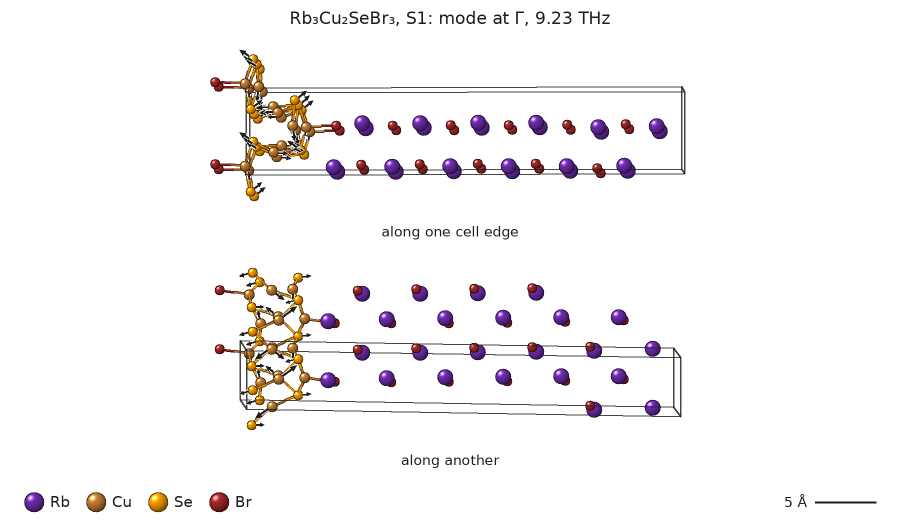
The highest mode at Γ, in S1: 9.23 THz (308 cm⁻¹). By kinetic energy it is 65% Cu and 35% Se. The arrows give the atoms' displacements, much enlarged and seen along two edges of the cell. Those under 15% of the largest are left out.

## S2, at 0.0 meV/atom

Harmonic phonons, in a supercell of 144 atoms: the mean frequency is 2.92 THz and the highest 9.23 THz.
This small supercell only interpolates most wave vectors, so imaginary modes in it are weak evidence of instability. They came out at q = (0, 0.5, 0.5), 0.47i THz (its cell is too large to follow); q = (0, 0.5, 0), 0.46i THz (its cell is too large to follow).
On the mesh, 0.1% of the modes came out below 0.3i THz. Imaginary modes count as real in what follows.
The zero-point energy is 18.2 meV/atom. The vibrational free energy is -71.0 meV/atom at 300 K and -471.1 at 900 K, with entropies of 5.82 and 9.08 k per atom.

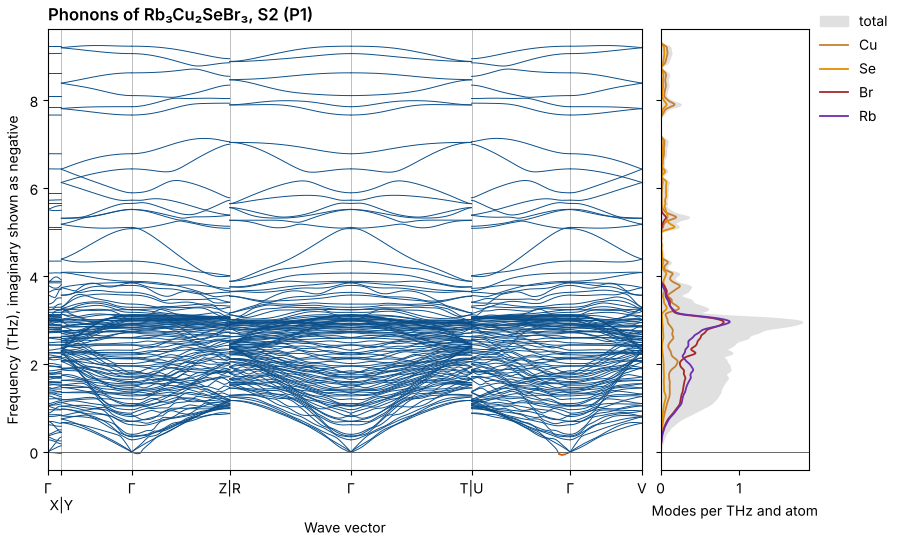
The phonon dispersion of S2, at 0.0 meV/atom, and its density of states by element, from finite displacements in a supercell of 1152 atoms in the learned potential, with no splitting of longitudinal and transverse optical modes at Γ. No branch is imaginary by more than 0.1i THz. The search's smaller supercell had given 0.47i THz at q = (0, 0.5, 0.5), which this one doesn't bear out. The top tenth of the frequency range, which ends near 9.3 THz, is 65% Cu and 35% Se by kinetic energy, and the lowest 15% of the modes are 41% Rb and 37% Br.

## S3, at +1.5 meV/atom

Harmonic phonons, in a supercell of 144 atoms: the mean frequency is 2.89 THz and the highest 9.32 THz.
This small supercell only interpolates most wave vectors, so imaginary modes in it are weak evidence of instability. They came out at q = (0, 0.5, 0), 0.40i THz (its cell is too large to follow); q = (0, 0.5, 0.5), 0.39i THz (its cell is too large to follow).
On the mesh, 0.1% of the modes came out below 0.3i THz. Imaginary modes count as real in what follows.
The zero-point energy is 17.9 meV/atom. The vibrational free energy is -71.7 meV/atom at 300 K and -473.3 at 900 K, with entropies of 5.85 and 9.11 k per atom.

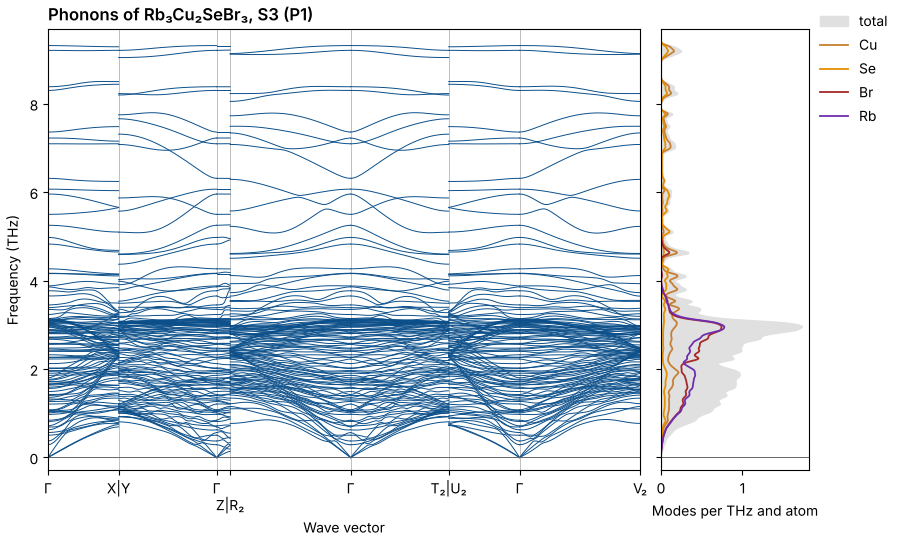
The phonon dispersion of S3, at +1.5 meV/atom, and its density of states by element, from finite displacements in a supercell of 1152 atoms in the learned potential, with no splitting of longitudinal and transverse optical modes at Γ. No branch is imaginary. The search's smaller supercell had given 0.40i THz at q = (0, 0.5, 0), which this one doesn't bear out. The top tenth of the frequency range, which ends near 9.3 THz, is 64% Cu and 36% Se by kinetic energy, and the lowest 15% of the modes are 40% Rb, 37% Br and 16% Cu.
